# Inelastic neutron scattering: KRbNb3TlO9, polymorph F2

The nominal charges in KRbNb3TlO9 are K +1, Rb +1, Nb +5, Tl +1 and O -2.

The phonons here are calculated in the learned interatomic potential that was used for the structure search.

A neutron that creates a phonon loses that phonon's energy, so the scattering at each momentum transfer Q maps the spectrum. For one mode of angular frequency ω and eigenvector e, the strength is |Σ b·exp(−Q·U·Q/2)·(Q·e)/√m|²·(n + 1)·ħ/(2ω). Σ runs over the primitive cell's N atoms, b is the natural element's coherent scattering length in pymatgen's table, U the atom's mean square displacement, m its mass and n the mode's occupation. The dynamical matrix is taken at Q with the atoms' positions in its phases, so e already holds the phase factor through which the atoms interfere. S(Q, E) is the sum of the strengths in an energy bin, averaged over the directions of Q, and divided by N and by the bin's width. Modes under 0.1 THz are left out.

Polymorph F2 is an ensemble of orderings. This covers ordering F2-230 (P1, 60 atoms), ordering F2-133 (P1, 60 atoms), ordering F2-36 (C2, 60 atoms) and ordering S18 (Cm, 30 atoms), which stand for 71%, 15%, 13% and 1% of its weight at 300 K, each for itself and for any uncalculated orderings that are assigned to it.

## Ordering F2-230

The phonons are the learned potential's, from a supercell of 3240 atoms. In each of 40 shells of Q, 0.25 1/Å thick, 100 vectors were drawn at random. The table gives S(Q, E) in thousandths of fm² per meV and atom, averaged over ranges of Q in 1/Å. Empty rows are skipped. Below the optical modes the scattering comes from few of the vectors, and is the least sure. Warming fills the low modes, but its thermal factor also weakens every one-phonon line, so the warm spectrum can lie under the cold one at high energies.

| Energy (meV) | 20 K, Q 0 to 2 | 20 K, Q 2 to 4 | 20 K, Q 4 to 6 | 20 K, Q 6 to 8 | 20 K, Q 8 to 10 | 300 K, Q 2 to 10 |
| --- | --- | --- | --- | --- | --- | --- |
| 0.0 to 2.6 | 0.0 | 0.2 | 2.5 | 6.4 | 69.7 | 148.2 |
| 2.6 to 5.2 | 0.1 | 1.4 | 8.1 | 13.5 | 30.1 | 67.7 |
| 5.2 to 7.9 | 0.4 | 8.9 | 22.9 | 31.4 | 48.1 | 91.4 |
| 7.9 to 10.5 | 2.1 | 18.5 | 50.2 | 97.6 | 149.4 | 197.8 |
| 10.5 to 13.1 | 0.8 | 8.5 | 23.1 | 40.7 | 56.6 | 71.7 |
| 13.1 to 15.7 | 1.2 | 15.3 | 40.4 | 82.5 | 110.2 | 118.4 |
| 15.7 to 18.3 | 1.7 | 17.9 | 46.8 | 95.6 | 126.2 | 122.8 |
| 18.3 to 20.9 | 1.9 | 17.0 | 45.6 | 88.5 | 115.5 | 104.3 |
| 20.9 to 23.6 | 1.8 | 14.3 | 42.4 | 78.3 | 105.0 | 86.0 |
| 23.6 to 26.2 | 1.7 | 16.5 | 48.9 | 83.5 | 124.7 | 92.1 |
| 26.2 to 28.8 | 2.1 | 16.2 | 45.2 | 77.2 | 125.4 | 84.0 |
| 28.8 to 31.4 | 1.1 | 12.0 | 35.0 | 56.2 | 84.3 | 56.8 |
| 31.4 to 34.0 | 1.0 | 14.8 | 35.5 | 73.8 | 103.5 | 65.7 |
| 34.0 to 36.7 | 1.6 | 21.6 | 53.1 | 99.7 | 142.3 | 88.3 |
| 36.7 to 39.3 | 2.0 | 20.5 | 51.3 | 96.1 | 143.9 | 84.4 |
| 39.3 to 41.9 | 2.0 | 16.6 | 37.2 | 69.1 | 108.8 | 60.7 |
| 41.9 to 44.5 | 2.1 | 13.6 | 32.3 | 58.6 | 84.9 | 48.4 |
| 44.5 to 47.1 | 2.3 | 10.2 | 29.0 | 52.1 | 74.8 | 41.5 |
| 47.1 to 49.8 | 1.4 | 5.2 | 14.8 | 27.0 | 39.7 | 21.2 |
| 49.8 to 52.4 | 2.2 | 9.7 | 25.4 | 44.0 | 66.8 | 35.0 |
| 52.4 to 55.0 | 2.0 | 8.9 | 20.5 | 38.3 | 57.4 | 29.7 |
| 55.0 to 57.6 | 0.0 | 0.0 | 0.0 | 0.0 | 0.0 | 0.0 |
| 60.2 to 62.8 | 0.2 | 0.5 | 1.4 | 2.5 | 2.6 | 1.7 |
| 62.8 to 65.5 | 1.0 | 4.2 | 10.0 | 17.3 | 32.7 | 14.9 |
| 65.5 to 68.1 | 0.9 | 4.1 | 9.4 | 18.0 | 29.2 | 14.0 |
| 68.1 to 70.7 | 0.4 | 2.5 | 7.1 | 12.6 | 16.8 | 9.0 |
| 70.7 to 73.3 | 0.6 | 3.1 | 7.9 | 16.1 | 25.6 | 12.0 |
| 73.3 to 75.9 | 0.3 | 3.3 | 7.8 | 14.7 | 23.1 | 11.1 |
| 75.9 to 78.6 | 0.2 | 3.3 | 11.0 | 16.2 | 24.6 | 12.5 |
| 78.6 to 81.2 | 0.2 | 4.5 | 13.3 | 20.5 | 35.2 | 16.5 |
| 81.2 to 83.8 | 0.0 | 0.0 | 0.0 | 0.0 | 0.0 | 0.0 |
| 83.8 to 86.4 | 0.0 | 0.0 | 0.2 | 0.0 | 0.0 | 0.0 |
| 86.4 to 89.0 | 0.0 | 0.0 | 0.0 | 0.0 | 0.0 | 0.0 |
| 89.0 to 91.7 | 0.0 | 0.0 | 0.1 | 0.0 | 0.0 | 0.0 |
| 91.7 to 94.3 | 0.0 | 0.1 | 0.2 | 0.3 | 0.0 | 0.1 |
| 94.3 to 96.9 | 0.0 | 0.0 | 0.1 | 0.1 | 0.0 | 0.1 |
| 96.9 to 99.5 | 0.0 | 0.2 | 0.6 | 1.0 | 1.9 | 0.8 |
| 99.5 to 102.1 | 0.1 | 0.9 | 2.0 | 3.5 | 5.7 | 2.7 |
| 102.1 to 104.7 | 0.5 | 2.2 | 5.8 | 10.9 | 16.6 | 7.8 |
| 104.7 to 107.4 | 1.0 | 3.9 | 8.1 | 15.6 | 25.3 | 11.6 |
| 107.4 to 110.0 | 0.7 | 1.7 | 5.0 | 8.1 | 14.1 | 6.3 |
| 110.0 to 112.6 | 0.1 | 0.3 | 0.7 | 0.7 | 1.2 | 0.7 |

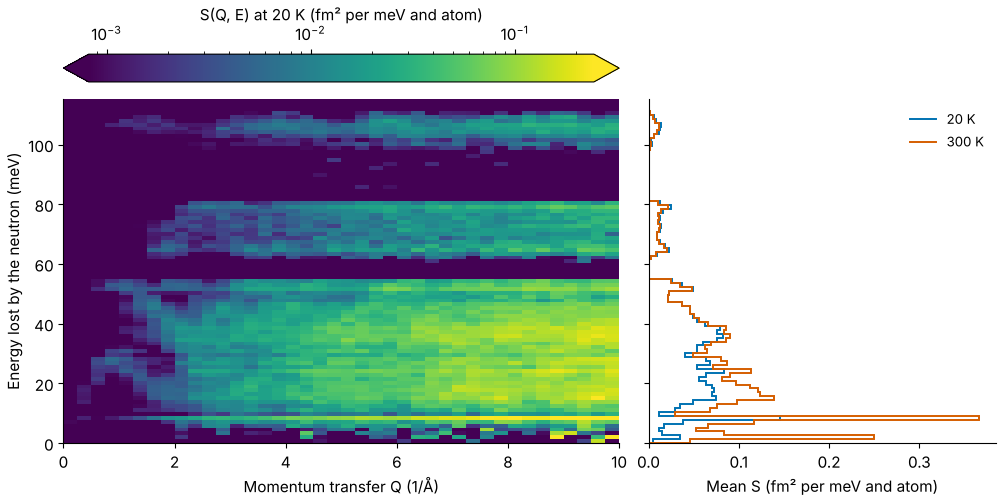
The coherent one-phonon scattering by a powder of ordering F2-230 at 20 K (left, on a logarithmic scale), and its mean over Q from 2 to 10 1/Å at two temperatures (right). The speckle comes from sampling 100 vectors in each shell of Q.

These are the peaks of the mean spectrum at 20 K. A peak is a bin, 1.31 meV wide, that stands over three combined standard errors above the dip between it and any higher one. The search starts after the first bin that lies wholly above 0.1 THz, and at most the ten highest are listed.

| Energy (meV) | THz | S (fm² per meV and atom) | Standard error of S over ten batches of directions |
| --- | --- | --- | --- |
| 8.5 | 2.06 | 0.1459 | ±0.0020 |
| 15.1 | 3.64 | 0.0751 | ±0.0029 |
| 24.2 | 5.86 | 0.0833 | ±0.0035 |
| 26.8 | 6.49 | 0.0678 | ±0.0025 |
| 36.0 | 8.71 | 0.0821 | ±0.0027 |
| 51.7 | 12.51 | 0.0498 | ±0.0013 |
| 64.8 | 15.67 | 0.0227 | ±0.0015 |
| 72.7 | 17.57 | 0.0141 | ±0.0008 |
| 79.2 | 19.15 | 0.0246 | ±0.0008 |
| 106.7 | 25.80 | 0.0137 | ±0.0008 |

## Ordering F2-133

The phonons are the learned potential's, from a supercell of 3240 atoms. In each of 40 shells of Q, 0.25 1/Å thick, 100 vectors were drawn at random. The table gives S(Q, E) in thousandths of fm² per meV and atom, averaged over ranges of Q in 1/Å. Empty rows are skipped. Below the optical modes the scattering comes from few of the vectors, and is the least sure. Warming fills the low modes, but its thermal factor also weakens every one-phonon line, so the warm spectrum can lie under the cold one at high energies.

| Energy (meV) | 20 K, Q 0 to 2 | 20 K, Q 2 to 4 | 20 K, Q 4 to 6 | 20 K, Q 6 to 8 | 20 K, Q 8 to 10 | 300 K, Q 2 to 10 |
| --- | --- | --- | --- | --- | --- | --- |
| 0.0 to 2.6 | 0.1 | 0.1 | 4.4 | 6.4 | 104.9 | 229.9 |
| 2.6 to 5.2 | 0.1 | 3.0 | 5.8 | 11.7 | 28.4 | 62.0 |
| 5.2 to 7.9 | 0.4 | 8.0 | 23.7 | 36.1 | 60.1 | 104.5 |
| 7.9 to 10.5 | 2.1 | 19.2 | 52.3 | 99.7 | 147.5 | 198.1 |
| 10.5 to 13.1 | 0.7 | 8.1 | 20.3 | 40.8 | 52.8 | 67.7 |
| 13.1 to 15.7 | 1.2 | 14.7 | 40.1 | 81.3 | 112.4 | 117.9 |
| 15.7 to 18.4 | 1.8 | 17.9 | 46.2 | 95.4 | 127.2 | 122.7 |
| 18.4 to 21.0 | 2.0 | 16.8 | 45.9 | 91.3 | 120.0 | 106.5 |
| 21.0 to 23.6 | 1.6 | 14.5 | 41.2 | 74.8 | 104.1 | 83.8 |
| 23.6 to 26.2 | 1.7 | 17.2 | 49.6 | 83.0 | 123.8 | 91.9 |
| 26.2 to 28.8 | 2.2 | 15.6 | 45.3 | 82.7 | 126.4 | 85.5 |
| 28.8 to 31.5 | 1.0 | 12.4 | 34.2 | 56.1 | 78.2 | 54.8 |
| 31.5 to 34.1 | 0.9 | 15.3 | 38.6 | 69.8 | 108.1 | 66.7 |
| 34.1 to 36.7 | 1.6 | 21.1 | 50.7 | 100.2 | 140.1 | 86.6 |
| 36.7 to 39.3 | 2.0 | 21.3 | 53.5 | 97.2 | 142.4 | 84.8 |
| 39.3 to 41.9 | 2.0 | 17.0 | 37.1 | 71.1 | 109.0 | 61.2 |
| 41.9 to 44.6 | 2.4 | 13.3 | 33.1 | 58.7 | 88.0 | 49.0 |
| 44.6 to 47.2 | 2.0 | 9.6 | 26.1 | 47.2 | 69.4 | 37.9 |
| 47.2 to 49.8 | 1.4 | 4.9 | 14.7 | 27.5 | 39.6 | 21.1 |
| 49.8 to 52.4 | 2.3 | 10.0 | 26.1 | 44.7 | 69.4 | 35.9 |
| 52.4 to 55.1 | 1.9 | 8.9 | 20.2 | 38.2 | 58.6 | 29.7 |
| 55.1 to 57.7 | 0.0 | 0.0 | 0.0 | 0.0 | 0.0 | 0.0 |
| 60.3 to 62.9 | 0.2 | 0.4 | 1.5 | 2.5 | 4.3 | 2.0 |
| 62.9 to 65.5 | 1.0 | 3.9 | 9.5 | 17.4 | 29.1 | 13.9 |
| 65.5 to 68.2 | 0.8 | 4.0 | 10.9 | 19.1 | 28.9 | 14.5 |
| 68.2 to 70.8 | 0.3 | 2.6 | 7.1 | 11.7 | 18.2 | 9.0 |
| 70.8 to 73.4 | 0.6 | 3.5 | 9.0 | 17.8 | 23.8 | 12.3 |
| 73.4 to 76.0 | 0.4 | 3.3 | 8.0 | 14.9 | 22.2 | 10.9 |
| 76.0 to 78.6 | 0.3 | 3.5 | 9.7 | 16.1 | 29.0 | 13.0 |
| 78.6 to 81.3 | 0.2 | 4.0 | 12.3 | 17.9 | 31.0 | 14.6 |
| 81.3 to 83.9 | 0.0 | 0.0 | 0.0 | 0.0 | 0.2 | 0.0 |
| 83.9 to 86.5 | 0.0 | 0.0 | 0.0 | 0.1 | 0.0 | 0.0 |
| 86.5 to 89.1 | 0.0 | 0.0 | 0.2 | 0.0 | 0.0 | 0.1 |
| 89.1 to 91.8 | 0.0 | 0.0 | 0.2 | 0.0 | 0.0 | 0.1 |
| 91.8 to 94.4 | 0.0 | 0.0 | 0.0 | 0.1 | 0.0 | 0.0 |
| 94.4 to 97.0 | 0.0 | 0.0 | 0.0 | 0.1 | 0.0 | 0.1 |
| 97.0 to 99.6 | 0.1 | 0.3 | 0.6 | 1.3 | 2.3 | 1.0 |
| 99.6 to 102.2 | 0.1 | 1.0 | 2.3 | 4.1 | 6.6 | 3.1 |
| 102.2 to 104.9 | 0.5 | 2.2 | 5.5 | 10.5 | 16.7 | 7.6 |
| 104.9 to 107.5 | 1.0 | 3.8 | 8.0 | 15.0 | 23.7 | 11.0 |
| 107.5 to 110.1 | 0.7 | 1.7 | 4.9 | 8.2 | 13.9 | 6.2 |
| 110.1 to 112.7 | 0.1 | 0.4 | 0.7 | 0.8 | 2.0 | 0.8 |

These are the peaks of the mean spectrum at 20 K. A peak is a bin, 1.31 meV wide, that stands over three combined standard errors above the dip between it and any higher one. The search starts after the first bin that lies wholly above 0.1 THz, and at most the ten highest are listed.

| Energy (meV) | THz | S (fm² per meV and atom) | Standard error of S over ten batches of directions |
| --- | --- | --- | --- |
| 8.5 | 2.06 | 0.1368 | ±0.0017 |
| 15.1 | 3.64 | 0.0746 | ±0.0029 |
| 24.2 | 5.86 | 0.0842 | ±0.0019 |
| 26.9 | 6.50 | 0.0693 | ±0.0020 |
| 36.0 | 8.72 | 0.0810 | ±0.0023 |
| 51.8 | 12.52 | 0.0465 | ±0.0011 |
| 64.9 | 15.69 | 0.0199 | ±0.0006 |
| 79.3 | 19.17 | 0.0175 | ±0.0005 |
| 105.5 | 25.51 | 0.0130 | ±0.0007 |

## Ordering F2-36

The phonons are the learned potential's, from a supercell of 3240 atoms. In each of 40 shells of Q, 0.25 1/Å thick, 100 vectors were drawn at random. The table gives S(Q, E) in thousandths of fm² per meV and atom, averaged over ranges of Q in 1/Å. Empty rows are skipped. Below the optical modes the scattering comes from few of the vectors, and is the least sure. Warming fills the low modes, but its thermal factor also weakens every one-phonon line, so the warm spectrum can lie under the cold one at high energies.

| Energy (meV) | 20 K, Q 0 to 2 | 20 K, Q 2 to 4 | 20 K, Q 4 to 6 | 20 K, Q 6 to 8 | 20 K, Q 8 to 10 | 300 K, Q 2 to 10 |
| --- | --- | --- | --- | --- | --- | --- |
| 0.0 to 2.6 | 0.0 | 3.3 | 1.5 | 0.2 | 36.3 | 83.8 |
| 2.6 to 5.2 | 0.1 | 5.3 | 9.0 | 14.5 | 12.7 | 53.8 |
| 5.2 to 7.8 | 0.3 | 8.8 | 22.8 | 44.0 | 58.7 | 110.6 |
| 7.8 to 10.5 | 2.0 | 19.3 | 49.2 | 92.4 | 152.1 | 194.9 |
| 10.5 to 13.1 | 0.9 | 10.8 | 28.1 | 50.3 | 77.5 | 90.9 |
| 13.1 to 15.7 | 1.2 | 15.7 | 40.6 | 76.6 | 111.6 | 116.0 |
| 15.7 to 18.3 | 1.9 | 18.9 | 45.5 | 91.1 | 129.3 | 119.7 |
| 18.3 to 20.9 | 2.1 | 16.6 | 40.6 | 89.6 | 113.5 | 99.9 |
| 20.9 to 23.5 | 1.6 | 15.3 | 42.8 | 73.0 | 99.4 | 81.8 |
| 23.5 to 26.2 | 1.7 | 17.9 | 48.0 | 88.9 | 123.1 | 92.4 |
| 26.2 to 28.8 | 2.1 | 18.0 | 42.1 | 78.3 | 113.3 | 79.1 |
| 28.8 to 31.4 | 0.9 | 12.0 | 32.6 | 53.6 | 90.6 | 56.0 |
| 31.4 to 34.0 | 0.9 | 13.9 | 36.9 | 66.8 | 100.7 | 61.9 |
| 34.0 to 36.6 | 1.7 | 19.3 | 53.5 | 95.0 | 130.9 | 82.2 |
| 36.6 to 39.2 | 2.1 | 19.7 | 53.3 | 96.0 | 149.4 | 84.8 |
| 39.2 to 41.9 | 2.0 | 14.4 | 38.1 | 72.1 | 109.6 | 60.3 |
| 41.9 to 44.5 | 1.9 | 12.8 | 32.3 | 64.5 | 85.8 | 49.1 |
| 44.5 to 47.1 | 2.3 | 12.1 | 30.4 | 51.1 | 74.7 | 41.5 |
| 47.1 to 49.7 | 1.6 | 5.7 | 16.3 | 24.7 | 38.3 | 20.6 |
| 49.7 to 52.3 | 2.1 | 10.3 | 24.1 | 44.1 | 61.6 | 33.2 |
| 52.3 to 54.9 | 1.9 | 8.8 | 20.8 | 40.9 | 67.1 | 32.1 |
| 54.9 to 57.6 | 0.0 | 0.0 | 0.1 | 0.0 | 0.0 | 0.1 |
| 60.2 to 62.8 | 0.1 | 0.3 | 1.1 | 1.9 | 4.7 | 1.8 |
| 62.8 to 65.4 | 1.2 | 3.3 | 10.1 | 17.4 | 25.1 | 12.9 |
| 65.4 to 68.0 | 0.9 | 3.6 | 10.9 | 17.9 | 31.3 | 14.4 |
| 68.0 to 70.6 | 0.5 | 2.7 | 7.6 | 11.6 | 17.4 | 8.9 |
| 70.6 to 73.3 | 0.6 | 3.3 | 7.6 | 14.3 | 25.6 | 11.3 |
| 73.3 to 75.9 | 0.4 | 3.1 | 8.2 | 15.3 | 20.7 | 10.6 |
| 75.9 to 78.5 | 0.3 | 3.9 | 10.6 | 17.1 | 28.1 | 13.2 |
| 78.5 to 81.1 | 0.2 | 4.7 | 12.2 | 19.2 | 32.1 | 15.0 |
| 81.1 to 83.7 | 0.0 | 0.0 | 0.0 | 0.0 | 0.0 | 0.0 |
| 83.7 to 86.3 | 0.0 | 0.0 | 0.0 | 0.0 | 0.0 | 0.0 |
| 86.3 to 89.0 | 0.0 | 0.0 | 0.0 | 0.0 | 0.0 | 0.0 |
| 89.0 to 91.6 | 0.0 | 0.0 | 0.0 | 0.1 | 0.1 | 0.1 |
| 91.6 to 94.2 | 0.0 | 0.0 | 0.0 | 0.0 | 0.0 | 0.0 |
| 94.2 to 96.8 | 0.0 | 0.0 | 0.1 | 0.0 | 0.1 | 0.1 |
| 96.8 to 99.4 | 0.0 | 0.1 | 0.4 | 0.7 | 1.9 | 0.7 |
| 99.4 to 102.0 | 0.1 | 0.8 | 1.8 | 3.9 | 5.9 | 2.7 |
| 102.0 to 104.7 | 0.5 | 2.3 | 5.8 | 13.1 | 20.0 | 8.8 |
| 104.7 to 107.3 | 0.8 | 3.8 | 7.9 | 15.6 | 25.5 | 11.4 |
| 107.3 to 109.9 | 0.7 | 2.0 | 5.7 | 9.4 | 13.3 | 6.5 |
| 109.9 to 112.5 | 0.1 | 0.4 | 0.9 | 1.0 | 2.7 | 1.0 |

These are the peaks of the mean spectrum at 20 K. A peak is a bin, 1.31 meV wide, that stands over three combined standard errors above the dip between it and any higher one. The search starts after the first bin that lies wholly above 0.1 THz, and at most the ten highest are listed.

| Energy (meV) | THz | S (fm² per meV and atom) | Standard error of S over ten batches of directions |
| --- | --- | --- | --- |
| 8.5 | 2.06 | 0.1522 | ±0.0024 |
| 16.4 | 3.95 | 0.0733 | ±0.0014 |
| 24.2 | 5.85 | 0.0814 | ±0.0026 |
| 37.3 | 9.01 | 0.0821 | ±0.0023 |
| 51.7 | 12.49 | 0.0493 | ±0.0011 |
| 64.8 | 15.66 | 0.0200 | ±0.0007 |
| 79.1 | 19.14 | 0.0205 | ±0.0006 |
| 105.3 | 25.46 | 0.0140 | ±0.0008 |

## Ordering S18

The phonons are the learned potential's, from a supercell of 3060 atoms. In each of 40 shells of Q, 0.25 1/Å thick, 100 vectors were drawn at random. The table gives S(Q, E) in thousandths of fm² per meV and atom, averaged over ranges of Q in 1/Å. Empty rows are skipped. Below the optical modes the scattering comes from few of the vectors, and is the least sure. Warming fills the low modes, but its thermal factor also weakens every one-phonon line, so the warm spectrum can lie under the cold one at high energies.

| Energy (meV) | 20 K, Q 0 to 2 | 20 K, Q 2 to 4 | 20 K, Q 4 to 6 | 20 K, Q 6 to 8 | 20 K, Q 8 to 10 | 300 K, Q 2 to 10 |
| --- | --- | --- | --- | --- | --- | --- |
| 0.0 to 2.6 | 0.2 | 2.5 | 15.3 | 35.2 | 3.2 | 137.2 |
| 2.6 to 5.3 | 0.1 | 5.2 | 17.9 | 16.8 | 22.5 | 83.6 |
| 5.3 to 7.9 | 0.4 | 6.3 | 23.0 | 35.4 | 49.5 | 94.3 |
| 7.9 to 10.5 | 2.1 | 18.9 | 50.8 | 93.5 | 148.2 | 195.3 |
| 10.5 to 13.1 | 0.7 | 8.4 | 27.0 | 45.2 | 56.4 | 75.3 |
| 13.1 to 15.8 | 1.3 | 14.3 | 38.8 | 81.2 | 116.1 | 119.5 |
| 15.8 to 18.4 | 1.7 | 15.9 | 42.6 | 78.5 | 128.3 | 112.8 |
| 18.4 to 21.0 | 2.0 | 17.2 | 44.9 | 89.7 | 128.9 | 108.8 |
| 21.0 to 23.6 | 1.6 | 15.7 | 44.3 | 80.8 | 99.1 | 86.0 |
| 23.6 to 26.3 | 1.7 | 14.9 | 44.2 | 82.4 | 104.3 | 82.9 |
| 26.3 to 28.9 | 2.3 | 16.4 | 47.2 | 88.2 | 113.1 | 84.4 |
| 28.9 to 31.5 | 0.9 | 12.0 | 33.6 | 61.5 | 84.6 | 57.7 |
| 31.5 to 34.1 | 0.9 | 14.6 | 34.6 | 64.5 | 99.4 | 61.2 |
| 34.1 to 36.8 | 1.6 | 19.6 | 55.2 | 89.3 | 143.3 | 85.2 |
| 36.8 to 39.4 | 2.2 | 21.4 | 53.9 | 96.9 | 154.4 | 88.0 |
| 39.4 to 42.0 | 2.2 | 14.4 | 35.9 | 74.6 | 110.9 | 61.4 |
| 42.0 to 44.6 | 2.3 | 14.0 | 30.3 | 56.7 | 88.5 | 48.2 |
| 44.6 to 47.3 | 2.1 | 11.1 | 29.8 | 47.0 | 76.6 | 40.9 |
| 47.3 to 49.9 | 1.2 | 7.0 | 14.4 | 28.2 | 35.5 | 20.9 |
| 49.9 to 52.5 | 2.1 | 10.0 | 23.7 | 47.7 | 61.4 | 34.3 |
| 52.5 to 55.1 | 1.8 | 7.8 | 21.8 | 36.2 | 58.7 | 29.5 |
| 55.1 to 57.8 | 0.0 | 0.0 | 0.0 | 0.3 | 0.0 | 0.1 |
| 60.4 to 63.0 | 0.2 | 1.1 | 1.7 | 3.2 | 5.4 | 2.7 |
| 63.0 to 65.6 | 1.0 | 4.3 | 10.1 | 21.1 | 32.2 | 15.7 |
| 65.6 to 68.3 | 1.0 | 3.2 | 8.5 | 15.4 | 30.1 | 13.2 |
| 68.3 to 70.9 | 0.4 | 2.1 | 6.3 | 10.8 | 17.9 | 8.5 |
| 70.9 to 73.5 | 0.5 | 3.5 | 9.5 | 15.0 | 25.3 | 12.1 |
| 73.5 to 76.1 | 0.3 | 3.6 | 8.5 | 14.0 | 26.2 | 11.8 |
| 76.1 to 78.8 | 0.2 | 3.9 | 11.0 | 18.9 | 27.7 | 13.9 |
| 78.8 to 81.4 | 0.2 | 3.9 | 10.3 | 18.3 | 28.7 | 13.7 |
| 81.4 to 84.0 | 0.0 | 0.1 | 0.2 | 0.6 | 0.4 | 0.3 |
| 84.0 to 86.6 | 0.0 | 0.0 | 0.0 | 0.0 | 0.0 | 0.0 |
| 86.6 to 89.3 | 0.0 | 0.0 | 0.0 | 0.0 | 0.0 | 0.0 |
| 89.3 to 91.9 | 0.0 | 0.0 | 0.1 | 0.0 | 0.1 | 0.1 |
| 91.9 to 94.5 | 0.0 | 0.0 | 0.0 | 0.1 | 0.1 | 0.0 |
| 94.5 to 97.2 | 0.0 | 0.0 | 0.0 | 0.0 | 0.0 | 0.0 |
| 97.2 to 99.8 | 0.0 | 0.2 | 0.4 | 1.2 | 1.5 | 0.7 |
| 99.8 to 102.4 | 0.3 | 1.1 | 3.3 | 4.9 | 8.9 | 4.0 |
| 102.4 to 105.0 | 0.6 | 2.4 | 6.3 | 11.1 | 16.3 | 7.9 |
| 105.0 to 107.7 | 0.8 | 3.4 | 7.5 | 14.1 | 22.1 | 10.2 |
| 107.7 to 110.3 | 0.6 | 2.1 | 5.1 | 8.8 | 13.0 | 6.3 |
| 110.3 to 112.9 | 0.1 | 0.3 | 0.8 | 1.2 | 1.5 | 0.9 |

These are the peaks of the mean spectrum at 20 K. A peak is a bin, 1.31 meV wide, that stands over three combined standard errors above the dip between it and any higher one. The search starts after the first bin that lies wholly above 0.1 THz, and at most the ten highest are listed.

| Energy (meV) | THz | S (fm² per meV and atom) | Standard error of S over ten batches of directions |
| --- | --- | --- | --- |
| 8.5 | 2.06 | 0.1358 | ±0.0021 |
| 19.0 | 4.60 | 0.0760 | ±0.0017 |
| 24.3 | 5.87 | 0.0786 | ±0.0023 |
| 26.9 | 6.51 | 0.0685 | ±0.0012 |
| 37.4 | 9.05 | 0.0847 | ±0.0035 |
| 51.9 | 12.54 | 0.0524 | ±0.0015 |
| 65.0 | 15.71 | 0.0205 | ±0.0008 |
| 78.1 | 18.89 | 0.0155 | ±0.0006 |
| 107.0 | 25.87 | 0.0133 | ±0.0007 |

## Limits

The bars cover the sampling alone. Incoherent scattering, absorption, scattering by several phonons and the modes' widths are left out, as is which Q and E an instrument can reach. With the force constants interpolated between the supercell's own wave vectors, ordering F2-230 has imaginary modes down to 0.62i THz, which are left out of any sum that meets them. At q = (1/12, 1/12, 1/6) in the conventional cell's reciprocal axes, interpolation gives 0.62i THz, and a supercell that holds that wave vector gives 0.45 THz. So that mode is an artefact of the interpolation. False softness tends to overstate the atoms' thermal motion, and makes other values that hang on the lowest modes less sure. With the force constants interpolated between the supercell's own wave vectors, ordering F2-133 has imaginary modes down to 0.50i THz, which are left out of any sum that meets them. At q = (−1/15, 1/15, 2/15) in the conventional cell's reciprocal axes, interpolation gives 0.50i THz, and a supercell that holds that wave vector gives 0.36 THz. So that mode is an artefact of the interpolation. False softness tends to overstate the atoms' thermal motion, and makes other values that hang on the lowest modes less sure. In the learned potential ordering F2-36 doesn't keep DFT's structure (C2). Relaxed and then shaken, it falls by a further 0.7 meV per atom to a distorted one (P1), and its phonons are those of that structure. With the force constants interpolated between the supercell's own wave vectors, ordering F2-36 has imaginary modes down to 0.50i THz, which are left out of any sum that meets them. At q = (0, 1/7, −1/7) in the conventional cell's reciprocal axes, interpolation gives 0.50i THz, and a supercell that holds that wave vector gives 0.39 THz. So that mode is an artefact of the interpolation. False softness tends to overstate the atoms' thermal motion, and makes other values that hang on the lowest modes less sure. With the force constants interpolated between the supercell's own wave vectors, ordering S18 has imaginary modes down to 0.97i THz, which are left out of any sum that meets them. At q = (−7/30, −1/30, −1/15) in the conventional cell's reciprocal axes, interpolation gives 0.97i THz, and a supercell that holds that wave vector gives 0.32 THz. So that mode is an artefact of the interpolation. False softness tends to overstate the atoms' thermal motion, and makes other values that hang on the lowest modes less sure. No separate long-range electric term is added to the phonons, so the splitting of longitudinal from transverse optical modes is missing at Γ and rough near it.
